# Permittivity and Born charges: Sm4Au3Br11, polymorph S6

The nominal charges in Sm4Au3Br11 are Sm +2, Au +1 and Br -1.

## The electrons' response

A steady field polarises the electrons while the nuclei stay where they are. Density-functional perturbation theory gives that response, local fields included, here in HSE06 in our DFT code, starting from a mesh of 4×4×2 k-points. The cell is the one that was relaxed for the vibrations, in r²SCAN+rVV10, and the axes are its Cartesian ones. The gap in this run is 0.95 eV. Our DFT code warns that this mesh is coarse for a field, which can put ε∞ off by several percent.

It printed the following, with the sites numbered from 0 in the order Br1, Br2, Br3, Br4, Br5, Br6, Br7, Br8, Br9, Br10, Br11, Br12, Br13, Br14, Br15, Br16, Br17, Br18, Br19, Br20, Br21, Br22, Sm1, Sm2, Sm3, Sm4, Sm5, Sm6, Sm7, Sm8, Au1, Au2, Au3, Au4, Au5, Au6.

```
  ε∞ (high-frequency dielectric tensor):
        5.540649    -0.137439    -0.188214
       -0.137440     5.945708    -0.114124
       -0.188217    -0.114126     4.700114
  Born effective charges Z* (e; rows j = field, columns β = displacement):
    site 0:
        -0.56541    0.12650    0.11462
         0.12559   -1.34529    0.05307
         0.28152    0.03652   -1.95410
    site 1:
        -0.58032    0.12611    0.12742
         0.11114   -1.33898    0.07069
         0.27333    0.05328   -1.93928
    site 2:
        -1.18519   -0.19793   -0.11181
         0.05931   -3.37791   -0.02425
        -0.03586    0.08163   -0.77431
    site 3:
        -1.18519   -0.19793   -0.11181
         0.05931   -3.37791   -0.02425
        -0.03586    0.08163   -0.77431
    site 4:
        -1.72518   -0.28961    0.41858
        -0.40771   -1.54906    0.21084
         0.22005    0.26669   -0.79047
    site 5:
        -1.72518   -0.28961    0.41858
        -0.40771   -1.54906    0.21084
         0.22005    0.26669   -0.79047
    site 6:
        -1.07926   -0.04432   -0.29781
         0.08720   -1.52034   -0.15834
        -0.25375   -0.15177   -0.92606
    site 7:
        -1.07926   -0.04432   -0.29781
         0.08720   -1.52034   -0.15834
        -0.25375   -0.15177   -0.92606
    site 8:
        -0.68364   -0.00587    0.36731
         0.03255   -1.27397   -0.07667
         0.29941   -0.01951   -1.89544
    site 9:
        -0.68364   -0.00587    0.36731
         0.03255   -1.27397   -0.07667
         0.29941   -0.01951   -1.89544
    site 10:
        -0.92506    0.28184    0.10508
         0.20503   -1.40454    0.16842
         0.35122    0.10980   -1.91196
    site 11:
        -0.92506    0.28184    0.10508
         0.20503   -1.40454    0.16842
         0.35122    0.10980   -1.91196
    site 12:
        -0.88074    0.05981    0.41940
         0.06661   -1.53508    0.12174
         0.42141    0.12522   -1.66936
    site 13:
        -0.93695    0.15917   -0.11116
         0.14167   -1.86261   -0.00621
        -0.11225   -0.02794   -0.80399
    site 14:
        -0.75691    0.12547    0.35323
         0.08804   -1.29895    0.06772
         0.37022    0.02958   -1.68849
    site 15:
        -0.91687    0.13607   -0.11850
         0.15425   -1.83547   -0.01512
        -0.13992   -0.03051   -0.79381
    site 16:
        -0.56541    0.12650    0.11462
         0.12559   -1.34529    0.05307
         0.28152    0.03652   -1.95410
    site 17:
        -0.58032    0.12611    0.12742
         0.11114   -1.33898    0.07069
         0.27333    0.05328   -1.93928
    site 18:
        -0.75691    0.12547    0.35323
         0.08804   -1.29895    0.06772
         0.37022    0.02958   -1.68849
    site 19:
        -0.91687    0.13607   -0.11850
         0.15425   -1.83547   -0.01512
        -0.13992   -0.03051   -0.79381
    site 20:
        -0.88074    0.05981    0.41940
         0.06661   -1.53508    0.12174
         0.42141    0.12522   -1.66936
    site 21:
        -0.93695    0.15917   -0.11116
         0.14167   -1.86261   -0.00621
        -0.11225   -0.02794   -0.80399
    site 22:
         2.26243   -0.36769   -0.40301
        -0.31943    4.53061   -0.07112
        -0.57247   -0.15134    4.53236
    site 23:
         2.26243   -0.36769   -0.40301
        -0.31943    4.53061   -0.07112
        -0.57247   -0.15134    4.53236
    site 24:
         2.22678   -0.37198   -0.33831
        -0.37033    4.51768   -0.22224
        -0.54950   -0.01661    4.58089
    site 25:
         2.22678   -0.37198   -0.33831
        -0.37033    4.51768   -0.22224
        -0.54950   -0.01661    4.58089
    site 26:
         2.77024   -0.11778   -0.11596
        -0.49033    4.90948    0.25207
        -0.20856   -0.18141    2.93582
    site 27:
         2.86483   -0.03621   -0.02652
        -0.01891    2.81636   -0.04660
        -0.11016    0.10149    3.30351
    site 28:
         2.86483   -0.03621   -0.02652
        -0.01891    2.81636   -0.04660
        -0.11016    0.10149    3.30351
    site 29:
         2.77024   -0.11778   -0.11596
        -0.49033    4.90948    0.25207
        -0.20856   -0.18141    2.93582
    site 30:
        -0.06413   -0.77745   -0.37160
        -0.03705    0.68575    0.20286
         0.01798    0.10465   -0.31583
    site 31:
         0.06303    1.03680   -0.13866
         0.30085    0.78495   -0.13995
        -0.06164   -0.08334   -0.35054
    site 32:
         0.11236    0.15709    0.12770
         0.27151    0.09736   -0.38692
        -0.19103   -0.24644    0.46108
    site 33:
        -0.06413   -0.77745   -0.37160
        -0.03705    0.68575    0.20286
         0.01798    0.10465   -0.31583
    site 34:
         0.06303    1.03680   -0.13866
         0.30085    0.78495   -0.13995
        -0.06164   -0.08334   -0.35054
    site 35:
         0.11236    0.15709    0.12770
         0.27151    0.09736   -0.38692
        -0.19103   -0.24644    0.46108
  Z* charge neutrality: 5.136e-4 e pre-enforcement
```

The principal values of the electronic permittivity ε∞ are 4.645, 5.552 and 5.990, with a mean of 5.395. Their square roots, 2.155, 2.356 and 2.448, are the refractive indices well below the gap and above the vibrations.

The log of the vibrations tells of the spins and the 4f electrons.

With spin, this code has no perturbation theory for an electric field in r²SCAN, so that is in the hybrid HSE06, without a U, on the same structure and in the same spin order.

## Born charges

A Born charge Z*(αβ) is the dipole along α that appears for each Å that the atom moves along β, which is also the force along β in a field along α. The charges have to sum to zero over the cell. Our DFT code's raw ones missed that by 0.00051 e, which it took off itself. The printed tensors come to the following in e, for one atom of each site:

| Site | Atoms | Mean | Principal values of the symmetric part |
| --- | --- | --- | --- |
| Br1 | 2 | -1.288 | -1.98 -1.36 -0.52 |
| Br2 | 2 | -1.286 | -1.97 -1.36 -0.53 |
| Br3 | 2 | -1.779 | -3.38 -1.20 -0.76 |
| Br5 | 2 | -1.355 | -2.12 -1.28 -0.67 |
| Br7 | 2 | -1.175 | -1.56 -1.27 -0.69 |
| Br9 | 2 | -1.284 | -1.98 -1.27 -0.60 |
| Br11 | 2 | -1.414 | -1.98 -1.50 -0.76 |
| Br13 | 2 | -1.362 | -1.87 -1.53 -0.69 |
| Br14 | 2 | -1.201 | -1.89 -0.98 -0.73 |
| Br15 | 2 | -1.248 | -1.81 -1.32 -0.61 |
| Br16 | 2 | -1.182 | -1.86 -0.98 -0.70 |
| Sm1 | 2 | 3.775 | 2.11 4.56 4.65 |
| Sm3 | 2 | 3.775 | 2.08 4.56 4.69 |
| Sm5 | 2 | 3.539 | 2.64 3.02 4.95 |
| Sm6 | 2 | 2.995 | 2.80 2.86 3.32 |
| Au1 | 2 | 0.102 | -0.41 -0.18 0.90 |
| Au2 | 2 | 0.166 | -0.38 -0.32 1.20 |
| Au3 | 2 | 0.224 | -0.19 0.18 0.68 |

The mean Born charges are -1.33 on Br (nominally -1), +3.52 on Sm (nominally +2) and +0.16 on Au (nominally +1). A Born charge differs from the ion's own charge because electrons shift along the bonds as their lengths change. The nominal charges are only those assumed for the formula, and needn't be the ions' own.

## The lattice's part

In a slow field the ions move too, along the modes that were calculated for the vibrations at Γ. A mode with the mass-weighted eigenvector e has the dipole p(α) = Σ Z*(αβ) e(β)/√m, summed over the atoms, and adds 4π(e²/4πε₀) p(α) p(β)/(V ω²) to the permittivity, where e²/4πε₀ = 14.400 eV Å.

For the mode that adds most, at 129 cm⁻¹ (Au), |p|² is 0.71827 e²/amu, ω² is 0.06115 eV/Å²/amu and V is 1054.47 Å³. So it adds 4π × 14.400 × 0.71827/(1054.47 × 0.06115) = 2.016 to the trace, or 0.672 to the mean. All the real modes that carry a dipole follow.

| cm⁻¹ | Symmetry | Dipole p (e/√amu) | Δε xx | yy | zz | yz | xz | xy | Mean |
| --- | --- | --- | --- | --- | --- | --- | --- | --- | --- |
| 23.9 | Au | 0.0457 0.0152 -0.0289 | 0.170 | 0.019 | 0.068 | -0.036 | -0.108 | 0.057 | 0.086 |
| 29.8 | Au | -0.0066 0.0455 -0.0571 | 0.002 | 0.108 | 0.171 | -0.136 | 0.020 | -0.016 | 0.094 |
| 33.4 | Au | 0.0393 -0.0111 -0.0558 | 0.064 | 0.005 | 0.130 | 0.026 | -0.091 | -0.018 | 0.066 |
| 36.5 | Au | -0.0146 0.0197 -0.0839 | 0.007 | 0.014 | 0.247 | -0.058 | 0.043 | -0.010 | 0.089 |
| 37.3 | Au | -0.0028 0.0665 -0.0158 | 0.000 | 0.149 | 0.008 | -0.035 | 0.001 | -0.006 | 0.052 |
| 47.9 | Au | 0.0113 0.0108 0.0920 | 0.003 | 0.002 | 0.172 | 0.020 | 0.021 | 0.002 | 0.059 |
| 52.9 | Au | -0.0008 -0.0225 -0.0148 | 0.000 | 0.008 | 0.004 | 0.006 | 0.000 | 0.000 | 0.004 |
| 54.3 | Au | -0.0137 -0.0203 -0.0537 | 0.003 | 0.007 | 0.046 | 0.017 | 0.012 | 0.004 | 0.018 |
| 56.0 | Au | 0.0077 0.0247 -0.0181 | 0.001 | 0.009 | 0.005 | -0.007 | -0.002 | 0.003 | 0.005 |
| 58.9 | Au | 0.0602 -0.0388 0.0079 | 0.049 | 0.020 | 0.001 | -0.004 | 0.006 | -0.031 | 0.023 |
| 68.2 | Au | 0.0231 0.0191 -0.1769 | 0.005 | 0.004 | 0.314 | -0.034 | -0.041 | 0.004 | 0.108 |
| 71.9 | Au | 0.0131 -0.0343 -0.0816 | 0.002 | 0.011 | 0.060 | 0.025 | -0.010 | -0.004 | 0.024 |
| 74.1 | Au | -0.0192 -0.0122 0.0779 | 0.003 | 0.001 | 0.051 | -0.008 | -0.013 | 0.002 | 0.019 |
| 78.9 | Au | -0.0020 0.0128 -0.1150 | 0.000 | 0.001 | 0.099 | -0.011 | 0.002 | 0.000 | 0.033 |
| 83.5 | Au | 0.0333 0.0692 -0.2736 | 0.007 | 0.032 | 0.501 | -0.127 | -0.061 | 0.015 | 0.180 |
| 86.2 | Au | 0.0038 0.0399 -0.1055 | 0.000 | 0.010 | 0.070 | -0.026 | -0.003 | 0.001 | 0.027 |
| 88.6 | Au | -0.0136 0.0244 0.0734 | 0.001 | 0.004 | 0.032 | 0.011 | -0.006 | -0.002 | 0.012 |
| 90.5 | Au | -0.0804 -0.0357 0.2401 | 0.037 | 0.007 | 0.329 | -0.049 | -0.110 | 0.016 | 0.124 |
| 92.9 | Au | -0.0704 0.0359 0.5566 | 0.027 | 0.007 | 1.676 | 0.108 | -0.212 | -0.014 | 0.570 |
| 96.2 | Au | 0.0296 -0.1041 -0.0591 | 0.004 | 0.055 | 0.018 | 0.031 | -0.009 | -0.016 | 0.026 |
| 99.5 | Au | -0.0265 -0.0270 0.1231 | 0.003 | 0.003 | 0.071 | -0.016 | -0.015 | 0.003 | 0.026 |
| 101.1 | Au | 0.0271 0.0678 -0.0697 | 0.003 | 0.021 | 0.022 | -0.022 | -0.009 | 0.008 | 0.016 |
| 108.6 | Au | -0.0688 0.1441 0.0432 | 0.019 | 0.082 | 0.007 | 0.025 | -0.012 | -0.039 | 0.036 |
| 109.7 | Au | 0.0318 0.2292 -0.2186 | 0.004 | 0.204 | 0.185 | -0.194 | -0.027 | 0.028 | 0.131 |
| 110.1 | Au | 0.0019 0.2929 0.0239 | 0.000 | 0.330 | 0.002 | 0.027 | 0.000 | 0.002 | 0.111 |
| 112.4 | Au | 0.2261 -0.2552 -0.2342 | 0.189 | 0.240 | 0.202 | 0.221 | -0.196 | -0.213 | 0.211 |
| 113.6 | Au | -0.0566 -0.2278 0.0696 | 0.012 | 0.188 | 0.018 | -0.057 | -0.014 | 0.047 | 0.072 |
| 115.7 | Au | -0.1589 0.1641 0.0197 | 0.088 | 0.094 | 0.001 | 0.011 | -0.011 | -0.091 | 0.061 |
| 120.2 | Au | -0.0451 -0.1623 0.1268 | 0.007 | 0.085 | 0.052 | -0.066 | -0.018 | 0.024 | 0.048 |
| 121.8 | Au | 0.1391 -0.3272 -0.0228 | 0.061 | 0.337 | 0.002 | 0.023 | -0.010 | -0.143 | 0.133 |
| 124.1 | Au | -0.0354 -0.2419 0.2905 | 0.004 | 0.177 | 0.256 | -0.213 | -0.031 | 0.026 | 0.146 |
| 125.2 | Au | -0.0491 -0.3532 -0.1403 | 0.007 | 0.371 | 0.059 | 0.147 | 0.020 | 0.052 | 0.146 |
| 128.3 | Au | -0.1137 0.6065 0.2161 | 0.037 | 1.043 | 0.132 | 0.371 | -0.070 | -0.195 | 0.404 |
| 128.9 | Au | -0.0432 0.8282 -0.1745 | 0.005 | 1.925 | 0.085 | -0.406 | 0.021 | -0.101 | 0.672 |
| 130.2 | Au | 0.0066 0.0177 -0.0459 | 0.000 | 0.001 | 0.006 | -0.002 | -0.001 | 0.000 | 0.002 |
| 131.1 | Au | -0.0610 0.2273 0.0842 | 0.010 | 0.140 | 0.019 | 0.052 | -0.014 | -0.038 | 0.057 |
| 136.3 | Au | 0.0253 0.0155 0.0747 | 0.002 | 0.001 | 0.014 | 0.003 | 0.005 | 0.001 | 0.005 |
| 137.8 | Au | 0.0206 0.1613 -0.1584 | 0.001 | 0.064 | 0.062 | -0.063 | -0.008 | 0.008 | 0.042 |
| 138.8 | Au | -0.0002 -0.1060 0.0785 | 0.000 | 0.027 | 0.015 | -0.020 | 0.000 | 0.000 | 0.014 |
| 143.8 | Au | -0.1228 -0.1131 -0.0619 | 0.034 | 0.029 | 0.009 | 0.016 | 0.017 | 0.031 | 0.024 |
| 146.1 | Au | -0.0796 -0.0554 0.6102 | 0.014 | 0.007 | 0.814 | -0.074 | -0.106 | 0.010 | 0.278 |
| 148.0 | Au | -0.0811 -0.1622 -0.1664 | 0.014 | 0.056 | 0.059 | 0.058 | 0.029 | 0.028 | 0.043 |
| 150.8 | Au | 0.1145 0.0304 0.1002 | 0.027 | 0.002 | 0.021 | 0.006 | 0.024 | 0.007 | 0.016 |
| 158.6 | Au | -0.0933 0.0147 0.2571 | 0.016 | 0.000 | 0.123 | 0.007 | -0.044 | -0.003 | 0.046 |
| 159.6 | Au | 0.0019 0.0254 -0.0466 | 0.000 | 0.001 | 0.004 | -0.002 | 0.000 | 0.000 | 0.002 |
| 166.1 | Au | -0.3159 -0.0248 0.0969 | 0.169 | 0.001 | 0.016 | -0.004 | -0.052 | 0.013 | 0.062 |
| 172.2 | Au | 0.1781 0.0768 -0.0965 | 0.050 | 0.009 | 0.015 | -0.012 | -0.027 | 0.022 | 0.025 |
| 174.1 | Au | -0.3205 -0.0614 -0.0272 | 0.158 | 0.006 | 0.001 | 0.003 | 0.013 | 0.030 | 0.055 |
| 176.9 | Au | -0.0415 -0.0447 -0.0314 | 0.003 | 0.003 | 0.001 | 0.002 | 0.002 | 0.003 | 0.002 |
| 178.0 | Au | -0.4684 -0.0509 -0.1570 | 0.323 | 0.004 | 0.036 | 0.012 | 0.108 | 0.035 | 0.121 |
| 180.3 | Au | 0.0716 0.0265 0.0261 | 0.007 | 0.001 | 0.001 | 0.001 | 0.003 | 0.003 | 0.003 |

With ε∞, the static permittivity is:

```
 7.193  -0.590  -1.170
-0.590  11.871  -0.567
-1.170  -0.567  11.011
```

Its principal values are 6.76, 11.16 and 12.15, with a mean of 10.03, of which the lattice gives 46%. It is the value at fixed cell shape, harmonic and at 0 K.

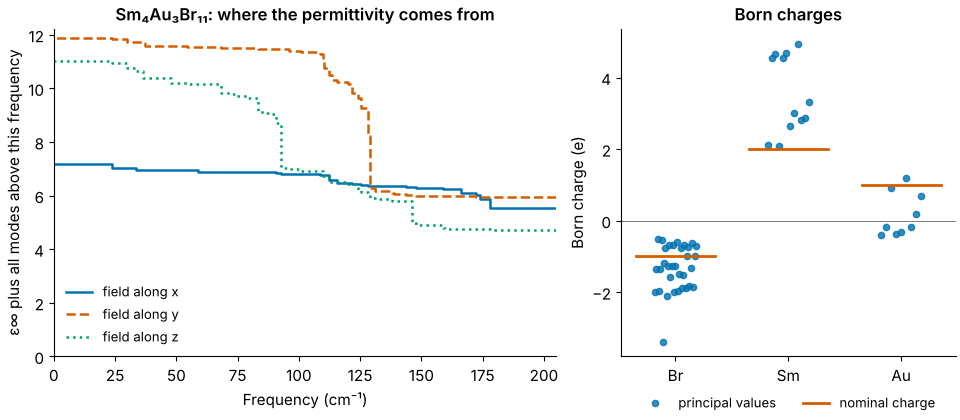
Left: the diagonal entries of the permittivity of polymorph S6 of Sm4Au3Br11, as ε∞ plus what each real polar mode adds, summed from the highest mode down, so that they reach the static values at zero frequency. Right: the three principal values of the Born charge of each site, by element.

## Longitudinal modes

A long longitudinal wave of polarisation carries its own field, which stiffens it. For a wave along the unit vector q, the dynamical matrix gains 4π(e²/4πε₀) (q·p)(q·p)′/(V q·ε∞·q) between any two polar modes. The table has the polar modes' frequencies in cm⁻¹, in order, without that field and for waves along each axis. A row needn't be one mode throughout, since the field mixes them.

| No field | q along x | q along y | q along z |
| --- | --- | --- | --- |
| 23.9 | 24.2 | 23.9 | 24.0 |
| 29.8 | 29.9 | 30.0 | 30.1 |
| 33.4 | 33.6 | 33.4 | 33.6 |
| 36.5 | 36.5 | 36.5 | 36.9 |
| 37.3 | 37.3 | 37.5 | 37.3 |
| 47.9 | 47.9 | 47.9 | 48.3 |
| 52.9 | 52.9 | 52.9 | 52.9 |
| 54.3 | 54.3 | 54.3 | 54.4 |
| 56.0 | 56.0 | 56.0 | 56.0 |
| 58.9 | 59.1 | 58.9 | 58.9 |
| 68.2 | 68.3 | 68.2 | 68.9 |
| 71.9 | 71.9 | 72.0 | 72.1 |
| 74.1 | 74.2 | 74.1 | 74.3 |
| 78.9 | 78.9 | 78.9 | 79.1 |
| 83.5 | 83.5 | 83.6 | 84.5 |
| 86.2 | 86.2 | 86.3 | 86.4 |
| 88.6 | 88.6 | 88.6 | 88.7 |
| 90.5 | 90.7 | 90.5 | 90.8 |
| 92.9 | 93.1 | 92.9 | 96.1 |
| 96.2 | 96.2 | 96.3 | 98.9 |
| 99.5 | 99.5 | 99.5 | 100.8 |
| 101.1 | 101.1 | 101.1 | 103.0 |
| 108.6 | 108.7 | 108.7 | 108.7 |
| 109.7 | 109.7 | 109.8 | 110.1 |
| 110.1 | 110.1 | 110.8 | 110.7 |
| 112.4 | 113.3 | 112.9 | 113.5 |
| 113.6 | 113.9 | 114.3 | 115.1 |
| 115.7 | 116.6 | 116.0 | 115.7 |
| 120.2 | 120.3 | 120.3 | 120.6 |
| 121.8 | 122.4 | 122.3 | 121.8 |
| 124.1 | 124.2 | 124.3 | 124.9 |
| 125.2 | 125.3 | 125.7 | 126.3 |
| 128.3 | 128.7 | 128.5 | 128.7 |
| 128.9 | 129.1 | 130.2 | 130.1 |
| 130.2 | 130.2 | 131.0 | 130.7 |
| 131.1 | 131.2 | 136.3 | 132.3 |
| 136.3 | 136.4 | 137.6 | 136.5 |
| 137.8 | 137.8 | 138.7 | 138.3 |
| 138.8 | 138.8 | 143.6 | 139.0 |
| 143.8 | 144.1 | 146.0 | 143.8 |
| 146.1 | 146.2 | 147.5 | 147.8 |
| 148.0 | 148.1 | 150.7 | 150.6 |
| 150.8 | 151.0 | 158.6 | 156.5 |
| 158.6 | 158.8 | 159.6 | 159.6 |
| 159.6 | 159.6 | 166.0 | 165.5 |
| 166.1 | 167.4 | 170.4 | 170.7 |
| 172.2 | 172.4 | 173.4 | 173.9 |
| 174.1 | 175.2 | 175.7 | 174.7 |
| 176.9 | 177.0 | 177.4 | 177.0 |
| 178.0 | 180.2 | 179.1 | 180.2 |
| 180.3 | 187.3 | 180.5 | 183.5 |

The Lyddane–Sachs–Teller relation checks the bookkeeping: the product of the squared frequencies with the field, over that without it, has to equal ε(0)/ε∞ along q. Along x the product is 1.298, and 7.193/5.541 = 1.298. Along y the product is 1.997, and 11.871/5.946 = 1.997. Along z the product is 2.343, and 11.011/4.700 = 2.343.

Over all directions the highest polar vibration reaches 188 cm⁻¹, against 180 without the field.

## Error bars

The response was calculated again on the same structure on a mesh of 3×3×1, to see how much rests on the k-points. That run printed:

```
  ε∞ (high-frequency dielectric tensor):
        5.442705    -0.128305    -0.168319
       -0.128306     5.844209    -0.092902
       -0.168322    -0.092904     4.627477
  Born effective charges Z* (e; rows j = field, columns β = displacement):
    site 0:
        -0.56367    0.12633    0.11367
         0.12478   -1.34518    0.05074
         0.27692    0.03698   -1.94625
    site 1:
        -0.57868    0.12544    0.12719
         0.11152   -1.33913    0.06886
         0.26782    0.05235   -1.93278
    site 2:
        -1.17449   -0.19429   -0.11462
         0.06135   -3.38124   -0.02555
        -0.03631    0.08064   -0.77844
    site 3:
        -1.17449   -0.19429   -0.11462
         0.06135   -3.38124   -0.02555
        -0.03631    0.08064   -0.77844
    site 4:
        -1.72278   -0.28998    0.41577
        -0.40997   -1.54987    0.21441
         0.22156    0.27294   -0.79849
    site 5:
        -1.72278   -0.28998    0.41577
        -0.40997   -1.54987    0.21441
         0.22156    0.27294   -0.79849
    site 6:
        -1.07898   -0.04102   -0.29876
         0.08495   -1.51987   -0.15572
        -0.25394   -0.15281   -0.92784
    site 7:
        -1.07898   -0.04102   -0.29876
         0.08495   -1.51987   -0.15572
        -0.25394   -0.15281   -0.92784
    site 8:
        -0.68683   -0.00265    0.36667
         0.03318   -1.27296   -0.07976
         0.30419   -0.02323   -1.90118
    site 9:
        -0.68683   -0.00265    0.36667
         0.03318   -1.27296   -0.07976
         0.30419   -0.02323   -1.90118
    site 10:
        -0.91867    0.28129    0.10843
         0.20534   -1.41189    0.17284
         0.35202    0.11854   -1.91864
    site 11:
        -0.91867    0.28129    0.10843
         0.20534   -1.41189    0.17284
         0.35202    0.11854   -1.91864
    site 12:
        -0.88193    0.06045    0.41975
         0.06822   -1.53333    0.12245
         0.42085    0.12171   -1.67087
    site 13:
        -0.93784    0.15763   -0.11177
         0.14267   -1.86329   -0.00700
        -0.11307   -0.02901   -0.80107
    site 14:
        -0.76037    0.12505    0.35312
         0.08864   -1.29676    0.06836
         0.37259    0.03065   -1.68882
    site 15:
        -0.91790    0.13635   -0.11925
         0.15505   -1.83369   -0.01582
        -0.14121   -0.03190   -0.79213
    site 16:
        -0.56367    0.12633    0.11367
         0.12478   -1.34518    0.05074
         0.27692    0.03698   -1.94625
    site 17:
        -0.57868    0.12544    0.12719
         0.11152   -1.33913    0.06886
         0.26782    0.05235   -1.93278
    site 18:
        -0.76037    0.12505    0.35312
         0.08864   -1.29676    0.06836
         0.37259    0.03065   -1.68882
    site 19:
        -0.91790    0.13635   -0.11925
         0.15505   -1.83369   -0.01582
        -0.14121   -0.03190   -0.79213
    site 20:
        -0.88193    0.06045    0.41975
         0.06822   -1.53333    0.12245
         0.42085    0.12171   -1.67087
    site 21:
        -0.93784    0.15763   -0.11177
         0.14267   -1.86329   -0.00700
        -0.11307   -0.02901   -0.80107
    site 22:
         2.26465   -0.36789   -0.40152
        -0.32094    4.52820   -0.06907
        -0.56802   -0.14573    4.52434
    site 23:
         2.26465   -0.36789   -0.40152
        -0.32094    4.52820   -0.06907
        -0.56802   -0.14573    4.52434
    site 24:
         2.22861   -0.37127   -0.33616
        -0.36991    4.51993   -0.21932
        -0.54541   -0.02128    4.57021
    site 25:
         2.22861   -0.37127   -0.33616
        -0.36991    4.51993   -0.21932
        -0.54541   -0.02128    4.57021
    site 26:
         2.76053   -0.12338   -0.12125
        -0.49348    4.90520    0.24820
        -0.20791   -0.17764    2.95126
    site 27:
         2.87426   -0.04112   -0.03307
        -0.02108    2.81704   -0.05478
        -0.10989    0.09820    3.31937
    site 28:
         2.87426   -0.04112   -0.03307
        -0.02108    2.81704   -0.05478
        -0.10989    0.09820    3.31937
    site 29:
         2.76053   -0.12338   -0.12125
        -0.49348    4.90520    0.24820
        -0.20791   -0.17764    2.95126
    site 30:
        -0.07238   -0.78548   -0.36470
        -0.04922    0.68908    0.20836
         0.01493    0.10171   -0.31998
    site 31:
         0.04332    1.03864   -0.14759
         0.30944    0.78496   -0.14052
        -0.06651   -0.08197   -0.35171
    site 32:
         0.12313    0.16591    0.14407
         0.27945    0.10280   -0.38669
        -0.18861   -0.25016    0.46304
    site 33:
        -0.07238   -0.78548   -0.36470
        -0.04922    0.68908    0.20836
         0.01493    0.10171   -0.31998
    site 34:
         0.04332    1.03864   -0.14759
         0.30944    0.78496   -0.14052
        -0.06651   -0.08197   -0.35171
    site 35:
         0.12313    0.16591    0.14407
         0.27945    0.10280   -0.38669
        -0.18861   -0.25016    0.46304
  Z* charge neutrality: 5.210e-4 e pre-enforcement
```

Its mean ε∞ is 5.3048, and its Born charges differ from the first run's by at most 0.020 e. Our DFT code warns that this run's mesh is coarse for a field.

The mean of ε∞ is 5.40 ± 0.10. Worked out again, it changes by 0.091 with the field's response from the other k-mesh.

The mean static permittivity is 10.03 ± 0.09. Worked out again, it changes by 0.008 with every frequency raised by 0.08%, as the tests moved the first frozen mode, with its noise added in quadrature; by 0.089 with the field's response from the other k-mesh. In quadrature those give 0.089.

By our DFT code's own warning the response is unsettled on its k-mesh, so the true error from the mesh may be several times these bars.

The error bars are numerical, and rounded up. They leave out the functional's own error, which is usually the larger, and all effects of temperature.

```
Our DFT code, HSE06 with spin, ε∞ and the Born charges: 36 atoms (P-1 at rest), 3×3×1 k-points, 500 eV, 3.9 min on one NVIDIA H100 GPU
Our DFT code, HSE06 with spin, ε∞ and the Born charges on the finer mesh: 36 atoms (P-1 at rest), 4×4×2 k-points, 500 eV, 17.2 min on one NVIDIA H100 GPU
```

## Limits

The static value is harmonic, at 0 K and fixed cell shape, and leaves out any conduction by ions or electrons.
